# Ideal strength: Bi3SbW3I32, polymorph S8

The nominal charges in Bi3SbW3I32 are Bi +3, Sb +5, W +6 and I -1.

## Ideal strength of Bi3SbW3I32, polymorph S8

The ideal strength is the highest stress that a perfect crystal bears before it gives way. A real one fails at its flaws far sooner, but the ideal strength sets the limit, and shows which bonds go first and whether shear or tension is the easier way to fail.

The settings and the unstrained structure are those of the elastic constants: VASP with plane waves up to 600 eV and r²SCAN+rVV10, in a cell of 39 atoms with a 2×2×2 k-mesh. There is no spin polarisation or spin–orbit coupling. A load is applied in steps, each to the last one's relaxed cell. One strain is imposed, and the other five and the atoms relax until those stresses match the unstrained cell's, to forces under 10 meV/Å, or 20 after eight points. A relaxation starts from a guess in the open learned potential PET-OMat, where that stays near the start. That guess could break a bond too soon, so where the stress falls by over 3% straight after its highest, the step is done again without it. A load ends once its stress has fallen by about 2% from its highest, or after twelve steps, or at a step that doesn't settle. So only the first peak is found, which may be a slip or a change of structure rather than a fracture. The first pull is across the most widely spaced planes. The shear slides the most widely spaced planes along their shortest repeat, in one sense only. The cell keeps whatever symmetry the load leaves it, so a weaker way of failing that breaks that symmetry, or needs a larger cell, would be missed. The numbers of k-points and of points in the Fourier grids stay as they were, so along a stretch the k-mesh gets finer and the grids coarser.

For each point the listings have VASP's last cycle, its energy in eV and its stress, and then the largest force. The stress is in kbar, in the order xx, yy, zz, xy, yz, zx, and is positive in compression. In the tables it is multiplied by −0.1 and resolved on the load. It is the true stress, and the strain is the engineering one. Normal stresses first have the finite basis's offset taken off, which is 0.056 GPa, with tension positive, times the unstrained volume over the cell's own. The unstrained cell keeps a stress of -0.013 -0.022 -0.007 -0.004 -0.001 -0.006 GPa, with tension positive and in the order xx, yy, zz, yz, xz, xy. Indices are the conventional cell's, and Cartesian directions refer to the frame that has x along a. The unstrained cell's last point was:

```
DAV:  14    -0.114552004793E+04    0.78580E-09   -0.20905E-08  1668   0.239E-03
   1 F= -.11455200E+04 E0= -.11455200E+04  d E =-.373882E-11
  in kB      -0.42743    -0.33983    -0.48938     0.06267     0.03562     0.00764
```

Gaps are followed on the k-mesh alone, whose points are in the calculated cell's reciprocal vectors, so the true one may be smaller.

The levels, in eV, are:

```
on the mesh  k = 0.0000 0.0000 0.5000  highest filled 2.3425  lowest empty 2.7770
on the mesh  k = 0.0000 0.5000 0.5000  highest filled 2.2378  lowest empty 2.6499
```

The gap is 2.6499 − 2.3425 = 0.3074 eV.

### The pull across (0 0 1)

In Cartesian axes the pull is along (0.00, 0.00, 1.00). Each step adds a strain of 4% to the last cell. Step 3, where the stress falls, started without a guess.

Step 1:

```
point 1
DAV:  37    -0.114536932844E+04    0.52987E-06   -0.20144E-06  1760   0.156E-02
   1 F= -.11453693E+04 E0= -.11453693E+04  d E =-.388548E-08
  in kB       0.46835     0.50786    -5.66303     0.08327     0.00812    -0.09904
  largest force 64.6 meV/Å
point 2
DAV:  12    -0.114538546213E+04   -0.17338E-06   -0.47751E-06  2872   0.127E-02
   1 F= -.11453855E+04 E0= -.11453855E+04  d E =-.102980E-08
  in kB      -0.76682    -0.62439    -6.61998    -0.06967     0.04123    -0.03218
  largest force 40.7 meV/Å
point 3
DAV:   9    -0.114538738718E+04   -0.13062E-05   -0.18325E-06  2012   0.101E-02
   1 F= -.11453874E+04 E0= -.11453874E+04  d E =-.488084E-09
  in kB      -0.45761    -0.39946    -6.48118     0.04646     0.06342    -0.00413
  largest force 8.7 meV/Å
```

The last point's cell, positions and forces are:

```
  volume of cell :     1657.77
      direct lattice vectors                 reciprocal lattice vectors
    11.721236055  0.020352578  0.152076990     0.085358167 -0.048958740  0.003243191
     5.828358432 10.166053506  0.067581986     0.000306948  0.098435459 -0.036831545
     2.460103056  5.213476824 13.953965685    -0.000931761  0.000056832  0.071807252

 POSITION                                       TOTAL-FORCE (eV/Angst)
 -----------------------------------------------------------------------------------
      5.91351      5.24731     13.74042         0.000732     -0.002516      0.000889
     12.40448      5.72940     11.62554        -0.001623     -0.001334      0.000848
     13.02374     11.45643      5.23369         0.007041     -0.003502      0.002848
      8.53695      4.59629     11.70225         0.000021     -0.000199      0.000106
     13.01682      4.67496      5.62982        -0.001223     -0.000151      0.001230
      7.14993     10.68074      1.57728        -0.001061      0.000385      0.000239
      5.17739      4.48604      5.11638         0.001097     -0.000075      0.004689
     10.30250     13.56428     12.09150         0.000364      0.000040     -0.000421
      5.37737      7.52068     11.95217        -0.001002      0.001958      0.001021
      9.17871      6.87669      8.54497        -0.001583      0.007357     -0.001195
     10.50620      7.78384      1.67852         0.000320     -0.001819      0.001190
      9.62037      3.47069      1.65721         0.001443     -0.001149     -0.000667
      5.35336      2.00213      1.57953        -0.001056      0.000234     -0.002914
      9.13432      4.78161      5.29742        -0.003152      0.000693     -0.000794
     17.69202     11.62914     11.72559         0.001084     -0.001399      0.000340
     15.07150      9.57639      0.46364         0.000271      0.000930     -0.000035
     13.67766     10.51531     12.00868         0.001386      0.001057     -0.000537
      6.16889      6.29110      1.54278        -0.000651     -0.000802     -0.000824
      9.59013      9.16617     12.00191         0.000103     -0.000597     -0.000556
     13.86673      5.11964      1.69233        -0.000028      0.000790     -0.000862
      7.28385      8.11697      4.89757         0.008714     -0.000043      0.000183
     15.22469      8.01750      4.82472        -0.002014     -0.003382     -0.003589
      3.28338      3.37000      8.25154        -0.004641     -0.001577     -0.001183
     11.10674     10.34674      8.42635        -0.000462      0.001891     -0.003920
     12.96706      6.77120      8.97046         0.001333      0.000515     -0.001523
     15.03409     10.10623      8.10768        -0.006515      0.003359     -0.001877
     10.95268      3.53593      8.50643        -0.000125     -0.006558      0.000812
      7.08225      3.46307      8.27716        -0.003562      0.002189     -0.003692
      7.09929     10.20251      8.03290         0.002519      0.001189      0.004249
     11.42452      7.96172      5.71919        -0.000116      0.003088      0.002049
     16.95130     11.37116      5.06758        -0.000855      0.002092      0.001741
      9.27499     11.30595      5.18530         0.000456     -0.000888      0.003284
      5.26134      6.87365      7.89269         0.002446     -0.007029     -0.002102
     11.04330     12.47887      6.80882        -0.000555     -0.000678      0.000267
      5.25623      9.08481      6.39076        -0.003218      0.004428      0.001892
     10.90313      5.65329      6.93385         0.003265      0.000629     -0.001967
      7.01669      9.52827     13.83879         0.000217     -0.000657      0.002051
     11.27751     10.85480     13.88523        -0.000136      0.000548     -0.000986
     15.49405     12.64146     13.49450         0.000768      0.000982     -0.000285
 -----------------------------------------------------------------------------------
    total drift:                               -0.000730     -0.004334      0.005236
```

The levels, in eV, are:

```
on the mesh  k = 0.0000 0.0000 0.0000  highest filled 2.0947  lowest empty 2.4780
on the mesh  k = 0.0000 0.5000 0.5000  highest filled 1.9391  lowest empty 2.3376
```

The gap is 2.3376 − 2.0947 = 0.2429 eV.

Step 2:

```
point 1
DAV:  20    -0.114470294754E+04   -0.13718E-05   -0.33108E-06  2720   0.911E-03
   1 F= -.11447029E+04 E0= -.11447029E+04  d E =-.136313E-06
  in kB      -8.83482    -8.93282   -26.85009     0.02091     1.04072     0.74797
  largest force 573.8 meV/Å
point 2
DAV:  13    -0.114504178837E+04    0.30930E-07   -0.13070E-06  2108   0.114E-02
   1 F= -.11450418E+04 E0= -.11450418E+04  d E =-.410484E-07
  in kB       0.15663     0.19843   -11.16934     0.01223     0.06325     0.03166
  largest force 61.9 meV/Å
point 3
DAV:  13    -0.114506397911E+04    0.41521E-06   -0.16049E-06  2016   0.102E-02
   1 F= -.11450640E+04 E0= -.11450640E+04  d E =-.425632E-07
  in kB      -0.34067    -0.27724    -9.56791     0.05092     0.09047     0.20075
  largest force 64.3 meV/Å
point 4
DAV:  13    -0.114506859196E+04   -0.56995E-06   -0.45805E-06  2468   0.111E-02
   1 F= -.11450686E+04 E0= -.11450686E+04  d E =-.176599E-07
  in kB      -0.50321    -0.43774    -9.56585     0.11571     0.02104     0.05185
  largest force 67.3 meV/Å
point 5
DAV:  11    -0.114507159396E+04    0.10242E-05   -0.35017E-06  2196   0.100E-02
   1 F= -.11450716E+04 E0= -.11450716E+04  d E =-.508960E-07
  in kB      -0.44452    -0.32177    -9.43380     0.06533     0.02364     0.03540
  largest force 41.9 meV/Å
point 6
DAV:  11    -0.114507326905E+04    0.10958E-05   -0.36288E-06  2220   0.107E-02
   1 F= -.11450733E+04 E0= -.11450733E+04  d E =-.399218E-07
  in kB      -0.28457    -0.20580    -9.36728     0.07009     0.10864     0.06128
  largest force 39.7 meV/Å
point 7
DAV:  11    -0.114507452138E+04    0.12889E-06   -0.24864E-06  2104   0.127E-02
   1 F= -.11450745E+04 E0= -.11450745E+04  d E =-.357936E-07
  in kB      -0.39027    -0.27223    -9.24527     0.08881     0.04389    -0.02468
  largest force 8.9 meV/Å
point 8
DAV:   9    -0.114507514162E+04   -0.23737E-06   -0.15180E-06  2108   0.117E-02
   1 F= -.11450751E+04 E0= -.11450751E+04  d E =-.425164E-07
  in kB      -0.45614    -0.35447    -9.24599     0.04733     0.03795    -0.05743
  largest force 8.8 meV/Å
```

The last point's cell, positions and forces are:

```
  volume of cell :     1712.41
      direct lattice vectors                 reciprocal lattice vectors
    11.700995798  0.042572726  0.329092027     0.085588602 -0.049353327  0.001912016
     5.837382476 10.129544177  0.163855461     0.000638690  0.098927419 -0.035506536
     2.676857296  5.206013242 14.553014761    -0.001942634  0.000002198  0.069070823

 POSITION                                       TOTAL-FORCE (eV/Angst)
 -----------------------------------------------------------------------------------
      6.08252      5.25017     14.39585         0.000806     -0.008715     -0.000241
     12.55954      5.75831     12.00264        -0.000408     -0.001538      0.003433
     13.15388     11.40208      5.73147        -0.000709      0.001064      0.001149
      8.66199      4.57312     12.21796        -0.000089     -0.000666      0.000796
     13.11707      4.64811      6.04941         0.000088      0.000746     -0.001022
      7.16974     10.60384      1.80975         0.001207      0.000119     -0.000583
      5.33724      4.49338      5.51086         0.000931     -0.001945      0.001118
     10.45435     13.56254     12.84495         0.000543      0.000992      0.000097
      5.53186      7.55233     12.65125         0.000239     -0.000620     -0.001998
      9.29596      6.83327      8.99572         0.001331     -0.001475     -0.000220
     10.52050      7.77996      1.78782        -0.000942      0.001855      0.000807
      9.57998      3.51404      1.88181        -0.001869      0.001682     -0.000026
      5.28683      2.03930      1.67894         0.000061      0.001333      0.001055
      9.23645      4.70903      5.73015        -0.001356     -0.001489     -0.001733
     17.89634     11.57996     12.41235        -0.000679      0.001430      0.000118
     17.77955     14.86256     14.89694        -0.002151      0.000368      0.002277
     13.88208     10.48300     12.75812        -0.001419      0.000779      0.000861
      6.14482      6.27610      1.68363        -0.000579      0.000788      0.000375
      9.83662      9.14509     12.71445        -0.001263     -0.000047     -0.000185
     13.83186      5.24214      1.87314        -0.001083     -0.000196      0.000783
      7.35906      8.05152      5.28672        -0.001426     -0.000288     -0.000622
     15.27721      7.98325      5.53210        -0.000215      0.000176      0.000056
      3.39062      3.36473      8.62417         0.002417     -0.001352     -0.000428
     11.20231     10.28812      8.87612        -0.000611      0.000531     -0.001074
     13.07773      6.77162      9.30078         0.000443      0.000966     -0.006034
     15.17143     10.16171      8.72735         0.000636     -0.002732     -0.001250
     11.07367      3.51893      8.96027         0.000993      0.002099      0.001083
      7.17906      3.44230      8.69767         0.001234     -0.001202      0.001765
      7.25808     10.16899      8.43588         0.001865      0.000366      0.000799
     11.42633      7.91849      6.07926        -0.000230      0.001435     -0.002811
     17.06931     11.33159      5.64008         0.001864     -0.000968     -0.000391
      9.39840     11.30154      5.62616         0.000593     -0.001468      0.000599
      5.41363      6.87286      8.38714         0.000634      0.000240      0.000178
     11.16637     12.43993      7.28486        -0.001748     -0.001309      0.000625
      5.38710      9.05835      6.83714         0.000424     -0.003566      0.002414
     11.00213      5.61920      7.35845         0.002993      0.000207      0.000741
      7.22518      9.53737     14.50505        -0.000169      0.003668     -0.000814
     11.47115     10.84028     14.64857        -0.001843      0.004499      0.000189
     15.69241     12.64587     14.13320        -0.000514      0.004235     -0.001883
 -----------------------------------------------------------------------------------
    total drift:                               -0.003071      0.003856     -0.002657
```

The levels, in eV, are:

```
on the mesh  k = 0.0000 0.0000 0.0000  highest filled 1.8147  lowest empty 2.1626
on the mesh  k = 0.0000 0.5000 0.5000  highest filled 1.6378  lowest empty 2.0244
```

The gap is 2.0244 − 1.8147 = 0.2097 eV.

Step 3:

```
point 1
DAV:  20    -0.114428093250E+04   -0.11657E-05   -0.18968E-06  1972   0.107E-02
   1 F= -.11442809E+04 E0= -.11442809E+04  d E =-.576280E-05
  in kB      -8.26357    -8.36614   -28.17947     0.12681     1.05218     0.65787
  largest force 574.3 meV/Å
point 2
DAV:  11    -0.114464458064E+04   -0.62394E-06   -0.12080E-05  3768   0.140E-02
   1 F= -.11446446E+04 E0= -.11446446E+04  d E =-.106201E-05
  in kB       0.11881     0.21392   -12.44179     0.00751     0.07956     0.01196
  largest force 73.1 meV/Å
point 3
DAV:  13    -0.114466852305E+04   -0.68405E-07   -0.25078E-06  2508   0.116E-02
   1 F= -.11446685E+04 E0= -.11446685E+04  d E =-.860907E-06
  in kB      -0.35942    -0.25948    -9.97752     0.06677     0.15168     0.24661
  largest force 98.4 meV/Å
point 4
DAV:  13    -0.114467475288E+04   -0.12605E-06   -0.17570E-06  2088   0.962E-03
   1 F= -.11446748E+04 E0= -.11446748E+04  d E =-.193576E-06
  in kB      -0.52760    -0.43106   -10.03100     0.09481     0.00832     0.07381
  largest force 83.4 meV/Å
point 5
DAV:  13    -0.114468040415E+04    0.45498E-06   -0.12430E-06  1948   0.115E-02
   1 F= -.11446804E+04 E0= -.11446804E+04  d E =-.377777E-06
  in kB      -0.43756    -0.26068   -10.03105     0.07252    -0.01938     0.06083
  largest force 51.6 meV/Å
point 6
DAV:  14    -0.114468641257E+04   -0.10440E-05   -0.14695E-05  3924   0.175E-02
   1 F= -.11446864E+04 E0= -.11446864E+04  d E =-.212638E-06
  in kB      -0.19702     0.01411    -9.74301     0.06305     0.05429     0.07352
  largest force 81.3 meV/Å
point 7
DAV:  12    -0.114469100377E+04   -0.81001E-06   -0.17241E-06  1856   0.125E-02
   1 F= -.11446910E+04 E0= -.11446910E+04  d E =-.847139E-07
  in kB      -0.34456    -0.21272    -9.43141     0.08173     0.01782    -0.08274
  largest force 41.6 meV/Å
point 8
DAV:  12    -0.114469577641E+04   -0.14750E-05   -0.25224E-06  2140   0.117E-02
   1 F= -.11446958E+04 E0= -.11446958E+04  d E =-.479664E-07
  in kB      -0.39480    -0.37521    -9.20489     0.08375     0.04756    -0.09298
  largest force 21.3 meV/Å
point 9
DAV:  14    -0.114470290797E+04   -0.57846E-06   -0.22251E-06  2180   0.774E-03
   1 F= -.11447029E+04 E0= -.11447029E+04  d E =-.150777E-07
  in kB      -0.42850    -0.41395    -8.50883     0.07332     0.01809    -0.12111
  largest force 56.6 meV/Å
point 10
DAV:  14    -0.114471478894E+04   -0.26403E-06   -0.17152E-06  2220   0.730E-03
   1 F= -.11447148E+04 E0= -.11447148E+04  d E =-.833005E-08
  in kB      -0.44688    -0.40404    -8.11682     0.03754    -0.01055    -0.12410
  largest force 68.7 meV/Å
point 11
DAV:  18    -0.114473314710E+04    0.18230E-05   -0.48019E-06  2384   0.120E-02
   1 F= -.11447331E+04 E0= -.11447331E+04  d E =-.987974E-08
  in kB      -0.47441    -0.39625    -8.15916     0.01929    -0.04179    -0.20299
  largest force 47.6 meV/Å
point 12
DAV:  14    -0.114475393854E+04    0.93698E-06   -0.13962E-05  4076   0.221E-02
   1 F= -.11447539E+04 E0= -.11447539E+04  d E =-.187467E-07
  in kB      -0.34495    -0.18349    -8.13838     0.06390     0.02014    -0.05593
  largest force 24.3 meV/Å
point 13
DAV:  18    -0.114477633009E+04    0.13149E-05   -0.22599E-06  1892   0.846E-03
   1 F= -.11447763E+04 E0= -.11447763E+04  d E =-.142500E-07
  in kB      -0.39993    -0.22276    -8.15003     0.04117     0.02481    -0.14400
  largest force 27.6 meV/Å
point 14
DAV:  13    -0.114480197838E+04   -0.14391E-06   -0.13341E-05  4040   0.173E-02
   1 F= -.11448020E+04 E0= -.11448020E+04  d E =-.161831E-07
  in kB      -0.40393    -0.25596    -8.34568     0.05069     0.04627    -0.17602
  largest force 30.8 meV/Å
point 15
DAV:  13    -0.114482934947E+04   -0.78802E-06   -0.12506E-06  2100   0.107E-02
   1 F= -.11448293E+04 E0= -.11448293E+04  d E =-.874397E-08
  in kB      -0.28962    -0.12483    -8.02592     0.06689     0.08966    -0.21968
  largest force 28.8 meV/Å
point 16
DAV:  13    -0.114486145197E+04    0.40646E-06   -0.75014E-06  3204   0.151E-02
   1 F= -.11448615E+04 E0= -.11448615E+04  d E =-.345081E-08
  in kB      -0.41188    -0.16671    -7.95062     0.07394     0.12008    -0.17743
  largest force 29.6 meV/Å
point 17
DAV:  13    -0.114488932692E+04   -0.88767E-06   -0.12726E-06  2016   0.124E-02
   1 F= -.11448893E+04 E0= -.11448893E+04  d E =-.175944E-08
  in kB      -0.28919    -0.12052    -7.62369     0.06277     0.08836    -0.30363
  largest force 31.5 meV/Å
point 18
DAV:  13    -0.114492219271E+04   -0.73540E-06   -0.10394E-06  2256   0.101E-02
   1 F= -.11449222E+04 E0= -.11449222E+04  d E =-.127889E-08
  in kB      -0.36769    -0.22606    -7.44464     0.05666     0.07069    -0.34059
  largest force 30.6 meV/Å
```

The last point's cell, positions and forces are:

```
  volume of cell :     1722.00
      direct lattice vectors                 reciprocal lattice vectors
    11.609338631  0.036873779  1.946644705     0.087786394 -0.049124200 -0.008902794
     5.778981453 10.103455866  1.234641020     0.005979481  0.100145375 -0.037557220
     4.712336417  5.585800275 15.644645489    -0.011395044 -0.001790787  0.067991330

 POSITION                                       TOTAL-FORCE (eV/Angst)
 -----------------------------------------------------------------------------------
      7.31501      5.69619     15.75133        -0.021991     -0.006292     -0.005536
     13.82234      6.13411     13.95073        -0.005394     -0.000261      0.006016
     14.79744     11.58061      8.23321         0.014470      0.005743     -0.006482
     10.04849      4.86472     13.83536        -0.003945      0.001299      0.002560
     14.74204      4.73523      8.07871         0.017252      0.002491      0.002982
     17.68810     10.67846      4.78258        -0.022333     -0.004462      0.013032
      7.00381      4.70805      6.89558         0.019787      0.004887     -0.010893
     11.81040     14.03032     15.10130        -0.006977      0.004801      0.003981
      7.12821      8.08064     14.04531        -0.006580     -0.001799     -0.001714
     10.63390      6.90132     10.62905        -0.004999      0.002120      0.009427
      9.48572      7.81571      3.23068        -0.021718     -0.013519      0.013218
      8.53327      3.56990      3.28019        -0.018392     -0.005142     -0.002005
      4.19268      2.03011      2.32526        -0.001168     -0.007888      0.004791
     10.93266      4.73994      7.41260        -0.012797     -0.010309      0.004992
     19.41211     12.07016     15.70271        -0.003946      0.004704      0.002233
     18.80062     15.44135     17.95304        -0.017611     -0.005278      0.008367
     15.36714     10.81190     15.55060         0.000837      0.004567      0.000275
      5.14215      6.25947      2.60830        -0.003786     -0.002266      0.000306
     11.33073      9.54267     14.89606         0.001162      0.000377     -0.003936
     12.78851      5.32701      3.81825        -0.013350     -0.005766      0.002534
      9.00170      8.05335      7.21739         0.021795      0.001197     -0.010970
      5.25207      8.11453      6.59865         0.016868      0.002783     -0.012492
      4.71353      3.41455      9.65187        -0.000806      0.002429      0.002781
     12.50025     10.32147     11.03359         0.005820     -0.005842     -0.003340
     14.42491      6.90441     11.20637         0.018814      0.006821     -0.020379
     16.42221     10.37608     11.64097        -0.005799      0.006100      0.002940
     12.46242      3.64126     10.86125        -0.001632     -0.005630      0.011180
      8.48813      3.51501     10.19265         0.005819     -0.002479      0.010143
      8.56938     10.21849     10.28513        -0.004486      0.003104      0.005017
     12.99141      8.00861      7.93367         0.025686      0.010608     -0.012877
      7.19048     11.34758      6.88937         0.007675      0.008816     -0.003202
     11.07138     11.45739      7.68100         0.010230      0.003159     -0.008450
      6.61347      6.99786      9.99809         0.004379     -0.006478      0.001278
     12.61510     12.56572      9.57820        -0.000239      0.006143     -0.006285
      6.87835      9.18773      8.44681         0.009958      0.002173     -0.008942
     12.51370      5.69218      9.20785         0.009161      0.004577      0.000289
      8.49744      9.98054     16.24524        -0.006008     -0.000668      0.000395
     12.69702     11.24101     17.03018        -0.002888     -0.003482      0.002262
     16.93288     13.07420     17.05346        -0.002872     -0.001336      0.006504
 -----------------------------------------------------------------------------------
    total drift:                               -0.002290      0.002644      0.001736
```

The levels, in eV, are:

```
on the mesh  k = 0.0000 0.0000 0.0000  highest filled 1.7425  lowest empty 2.1211
on the mesh  k = 0.5000 0.0000 0.5000  highest filled 1.5655  lowest empty 1.9815
```

The gap is 1.9815 − 1.7425 = 0.2390 eV.

The table follows the longest of each kind of bond that the unstrained crystal has, which are the contacts within 1.2 times an atom's nearest distance and under 1 Å longer than the sum of the covalent radii, or else under 1.1 times that sum, counting only a cation's distances to anions. Together, the steps are:

| strain (%) | stress (GPa) | energy (meV/atom) | volume (Å³/atom) | space group | gap on the mesh (eV) | longest Bi–I (Å) | longest Sb–I (Å) | longest W–I (Å) |
| --- | --- | --- | --- | --- | --- | --- | --- | --- |
| 0.00 | -0.007 | 0.00 | 41.319 | P1 | 0.307 | 3.375 | 3.278 | 3.114 |
| 3.99 | 0.594 | 3.40 | 42.507 | P1 | 0.243 | 3.393 | 3.271 | 3.108 |
| 8.17 | 0.872 | 11.41 | 43.908 | P1 | 0.210 | 3.420 | 3.300 | 3.067 |
| 12.88 | 0.692 | 15.33 | 44.154 | P1 | 0.239 | 3.505 | 3.337 | 3.019 |

In the relaxed steps the other five stresses stay within 0.036 GPa of the unstrained cell's. The first step's rise in stress over its strain is 15.0 GPa, where the elastic tensor, calculated separately, gives 19.0 for a very small one. The work of a step is the mean of stress times volume at its two ends, times its logarithmic strain, summed over the components. Up to step 2 that comes to 10.9 meV per atom, against a rise in energy of 11.4.

The highest stress is 0.87 GPa, at step 2, so the peak lies at a strain between 4.0 and 12.9%. If the curve bends downwards, no step rises by more than the one before it, so the peak is at most 2 × 0.594 − (-0.007) = 1.19 GPa. The strength is then 0.87 to 1.19 GPa. At step 3 the bond that has stretched most in proportion, which need not be the longest, is Bi–I, from 3.38 Å at rest to 3.51.

### The shear on (0 0 1) along [1 0 0]

In Cartesian axes the plane's normal is (0.00, 0.00, 1.00), and the side that it faces slides along (1.00, 0.00, 0.00). Each step adds a strain of 5.3% to the last cell. Step 3, where the stress falls, started without a guess.

Step 1:

```
point 1
DAV:  18    -0.114547840022E+04    0.16298E-05   -0.68303E-06  2940   0.107E-02
   1 F= -.11454784E+04 E0= -.11454784E+04  d E =-.553489E-11
  in kB      -0.37782    -0.36003    -0.48225     0.13807     0.01827    -0.86435
  largest force 65.7 meV/Å
point 2
DAV:   9    -0.114548688139E+04    0.87776E-06   -0.18673E-05  3868   0.159E-02
   1 F= -.11454869E+04 E0= -.11454869E+04  d E =-.181055E-10
  in kB      -0.48661    -0.36030    -0.40509    -0.01980     0.06769    -1.09911
  largest force 38.6 meV/Å
point 3
DAV:  11    -0.114548954668E+04    0.87972E-06   -0.31815E-06  2224   0.133E-02
   1 F= -.11454895E+04 E0= -.11454895E+04  d E =-.657063E-11
  in kB      -0.35550    -0.36465    -0.51217     0.01818     0.09437    -1.10136
  largest force 9.2 meV/Å
point 4
DAV:   9    -0.114549004859E+04   -0.16599E-06   -0.17907E-06  2132   0.153E-02
   1 F= -.11454900E+04 E0= -.11454900E+04  d E =-.658850E-11
  in kB      -0.43534    -0.36045    -0.52561     0.06013     0.04698    -1.09389
  largest force 4.9 meV/Å
```

The last point's cell, positions and forces are:

```
  volume of cell :     1616.07
      direct lattice vectors                 reciprocal lattice vectors
    11.787810863  0.033881427  0.016544437     0.084974257 -0.048853214 -0.000317214
     5.872912029 10.215470563 -0.038580639    -0.000228266  0.097879180 -0.037809112
     3.035207589  5.192217220 13.423143281    -0.000105389  0.000341536  0.074389920

 POSITION                                       TOTAL-FORCE (eV/Angst)
 -----------------------------------------------------------------------------------
      6.50261      5.25848     13.15623        -0.000277     -0.003639      0.001732
     12.91783      5.72945     11.21591        -0.000634      0.000808     -0.000397
     13.36316     11.48124      4.76731        -0.000113     -0.000842      0.000279
      9.11242      4.59519     11.21717        -0.000110      0.000900     -0.000949
     13.35970      4.65879      5.26810         0.000007     -0.001056      0.000921
      1.31418      0.59536      1.41871        -0.000706      0.001302     -0.001902
      5.45292      4.44986      4.79277         0.000227     -0.000626      0.000558
     10.90954     13.60830     11.43864         0.000649      0.000090      0.000030
      5.97740      7.51553     11.34556         0.000683      0.000484     -0.000007
      9.56323      6.92036      8.18209        -0.000972     -0.000628      0.000585
     10.52719      7.84994      1.55544        -0.000811      0.000016     -0.000466
      9.63655      3.47893      1.45433         0.000513      0.000136     -0.001233
      5.42501      2.02130      1.44271        -0.000356      0.000539      0.000201
      9.44662      4.81379      4.97858         0.000642      0.000432     -0.003561
     18.30139     11.71731     11.10092        -0.000649     -0.000315      0.000437
     15.07506      9.61235      0.49157        -0.000691      0.001352     -0.000562
     14.27926     10.56703     11.38714         0.001120      0.000414     -0.001497
      6.16760      6.38163      1.38175         0.000722      0.000555     -0.000515
     10.14803      9.19897     11.39659        -0.001170     -0.000516      0.000201
     13.92488      5.10422      1.50328        -0.000030      0.000609      0.000420
      7.58547      8.15615      4.49722         0.002442      0.002678     -0.000484
     15.58558      8.03702      4.34381        -0.000324     -0.000299      0.000220
      3.60996      3.32972      7.94763         0.000480      0.000196     -0.000107
     11.53455     10.37707      7.99378         0.000795      0.001738     -0.000057
     13.37411      6.78626      8.56640        -0.001512     -0.000279      0.000901
     15.43373     10.08578      7.65577         0.002052      0.001476     -0.000279
     11.30715      3.54293      8.12808         0.000866     -0.001980     -0.000861
      7.41789      3.45310      7.91945        -0.000240     -0.000515      0.001168
      7.44608     10.19630      7.64410         0.001255     -0.000525     -0.000092
     11.81709      7.95890      5.33860         0.001333     -0.000092     -0.001586
     17.26397     11.41879      4.62956        -0.000885      0.001795      0.001685
      9.60352     11.29409      4.81712         0.000163     -0.000442      0.000613
      5.60812      6.85845      7.49134         0.001664     -0.002680     -0.000415
     11.40576     12.50198      6.37261         0.000751     -0.000133      0.004863
      5.57181      9.09016      6.01893        -0.003822      0.000916      0.001193
     11.25905      5.66782      6.57186        -0.002698     -0.000037      0.000873
      7.59197      9.54737     13.22456        -0.000543     -0.001081     -0.001629
     11.87059     10.90079     13.22620         0.000339     -0.000464     -0.000864
     16.10587     12.67637     12.90589        -0.000161     -0.000288      0.000581
 -----------------------------------------------------------------------------------
    total drift:                               -0.001568     -0.004225     -0.001353
```

The levels, in eV, are:

```
on the mesh  k = 0.0000 0.0000 0.0000  highest filled 2.3263  lowest empty 2.7464
on the mesh  k = 0.0000 0.5000 0.5000  highest filled 2.2038  lowest empty 2.6033
```

The gap is 2.6033 − 2.3263 = 0.2770 eV.

Step 2:

```
point 1
DAV:  26    -0.114540033215E+04    0.12896E-05   -0.11394E-06  1872   0.879E-03
   1 F= -.11454003E+04 E0= -.11454003E+04  d E =-.244251E-10
  in kB      -0.13840    -0.16005    -0.48284     0.12629     0.04010    -1.84106
  largest force 59.0 meV/Å
point 2
DAV:  11    -0.114540579977E+04    0.10441E-05   -0.45083E-06  2500   0.121E-02
   1 F= -.11454058E+04 E0= -.11454058E+04  d E =-.168380E-10
  in kB      -0.51197    -0.44919    -0.53420    -0.01242     0.10776    -1.92811
  largest force 14.3 meV/Å
point 3
DAV:  11    -0.114540690755E+04   -0.71574E-06   -0.21260E-06  1916   0.151E-02
   1 F= -.11454069E+04 E0= -.11454069E+04  d E =-.132783E-10
  in kB      -0.45350    -0.38144    -0.49815     0.01921     0.04575    -1.91607
  largest force 11.5 meV/Å
point 4
DAV:   9    -0.114540717772E+04   -0.14527E-05   -0.18788E-06  1948   0.136E-02
   1 F= -.11454072E+04 E0= -.11454072E+04  d E =-.133917E-10
  in kB      -0.40950    -0.30543    -0.47674     0.06677     0.02958    -1.89628
  largest force 9.0 meV/Å
```

The last point's cell, positions and forces are:

```
  volume of cell :     1625.97
      direct lattice vectors                 reciprocal lattice vectors
    11.821200815  0.039735076  0.016608676     0.084765414 -0.048989927 -0.004959150
     5.891458008 10.200585349 -0.067361139    -0.000276775  0.097946884 -0.037336964
     3.763902591  5.148231464 13.477568041    -0.000105841  0.000549912  0.074016863

 POSITION                                       TOTAL-FORCE (eV/Angst)
 -----------------------------------------------------------------------------------
      7.14793      5.27672     13.18169        -0.008684     -0.002436      0.000467
     13.47714      5.74198     11.17085         0.000611      0.000684      0.000273
     13.79460     11.37261      4.69639         0.002447     -0.001836     -0.000672
      9.69227      4.55961     11.19662        -0.000264     -0.001175      0.000518
     13.86030      4.61189      5.27994        -0.000374      0.001732      0.001202
      1.26390      0.61063      1.44452        -0.001636      0.000369     -0.000568
      5.92926      4.38095      4.80882         0.000727      0.001540     -0.000670
     11.53187     13.63590     11.44832        -0.001841     -0.000443     -0.000450
      6.60107      7.55310     11.40860        -0.001381     -0.000305      0.000160
     10.07210      6.83608      8.20089         0.001554      0.001507     -0.000672
     10.49839      7.90803      1.49413        -0.000088     -0.000560     -0.000304
      9.44186      3.54774      1.46245         0.000753     -0.000435     -0.000071
      5.33440      2.09796      1.42625        -0.001781     -0.001433      0.000937
      9.91067      4.68352      5.00697         0.003473      0.002163     -0.001371
     18.96178     11.70570     11.10154         0.001021      0.000039      0.000184
     14.97485      9.68495      0.38522        -0.000625      0.000120      0.000157
     14.90737     10.51485     11.46688        -0.000654      0.000920      0.000337
      6.06611      6.47948      1.36458        -0.000295     -0.000905     -0.000751
     10.75366      9.24050     11.42671        -0.000097      0.001081      0.001634
     13.84847      5.22486      1.49854         0.000169     -0.000028     -0.000031
      7.92281      8.03957      4.49114        -0.000462      0.000731      0.001843
     15.96678      8.02498      4.51536         0.002199     -0.000171     -0.001128
      4.09645      3.25893      7.98510        -0.000495     -0.000767      0.000762
     12.04480     10.27596      7.94978         0.001910      0.002420     -0.000007
     13.87610      6.75154      8.49469         0.000267      0.001828      0.000843
     15.97846     10.06207      7.82007         0.000161      0.000618     -0.001265
     11.82216      3.47145      8.13305         0.001315      0.001505      0.003128
      7.90205      3.34800      7.91750        -0.002339     -0.000607     -0.000165
      7.97447     10.05076      7.68193         0.000184     -0.001406      0.000888
     12.18450      7.85869      5.23980         0.000221      0.001247     -0.000599
     17.74766     11.36815      4.78054         0.000622     -0.000543      0.000554
     10.02424     11.21363      4.84160        -0.001038     -0.001364     -0.000074
      6.05619      6.77729      7.58535        -0.000182      0.000164     -0.000230
     11.87799     12.41104      6.34153         0.005821     -0.001590     -0.002293
      6.00605      9.01507      6.12285        -0.003682     -0.002945      0.002896
     11.73155      5.58926      6.56204         0.003647     -0.000503     -0.002142
      8.22097      9.58855     13.27437        -0.000080     -0.000039     -0.001158
     12.48720     10.92966     13.26713        -0.000405     -0.000521     -0.001737
     16.74742     12.67115     12.89475        -0.000695      0.001343     -0.000423
 -----------------------------------------------------------------------------------
    total drift:                               -0.008548     -0.001550     -0.000944
```

The levels, in eV, are:

```
on the mesh  k = 0.0000 0.0000 0.0000  highest filled 2.2782  lowest empty 2.6924
on the mesh  k = 0.0000 0.5000 0.5000  highest filled 2.1445  lowest empty 2.5453
```

The gap is 2.5453 − 2.2782 = 0.2671 eV.

Step 3:

```
point 1
DAV:  20    -0.114493522494E+04   -0.38061E-07   -0.21835E-06  2052   0.128E-02
   1 F= -.11449352E+04 E0= -.11449352E+04  d E =-.712027E-12
  in kB       3.01550    -1.97005     3.05006    -3.06193     0.81515   -15.65608
  largest force 672.5 meV/Å
point 2
DAV:  13    -0.114526655470E+04    0.74472E-06   -0.38800E-06  2492   0.157E-02
   1 F= -.11452666E+04 E0= -.11452666E+04  d E =-.704476E-09
  in kB       0.67052     0.46170     1.03583     0.02665     0.62140    -2.43408
  largest force 320.8 meV/Å
point 3
DAV:  14    -0.114524834291E+04   -0.83028E-06   -0.20981E-06  2116   0.479E-03
   1 F= -.11452483E+04 E0= -.11452483E+04  d E =-.110622E-11
  in kB      -0.41035    -0.51675    -0.42307     0.44210     0.34158    -1.58485
  largest force 743.5 meV/Å
point 4
DAV:  12    -0.114528401399E+04    0.99353E-07   -0.11309E-05  3852   0.128E-02
   1 F= -.11452840E+04 E0= -.11452840E+04  d E =-.399989E-10
  in kB      -1.07415    -0.42955    -0.90392    -0.22285    -0.19039    -3.04116
  largest force 130.4 meV/Å
point 5
DAV:  11    -0.114529162657E+04    0.81323E-06   -0.11177E-05  3320   0.950E-03
   1 F= -.11452916E+04 E0= -.11452916E+04  d E =-.420626E-10
  in kB      -0.30504    -0.41026    -0.43022     0.08978    -0.03430    -2.38357
  largest force 111.6 meV/Å
point 6
DAV:  13    -0.114529691368E+04   -0.67771E-06   -0.22637E-06  2188   0.105E-02
   1 F= -.11452969E+04 E0= -.11452969E+04  d E =-.984489E-10
  in kB      -0.20377    -0.22401    -0.33694     0.26019     0.10912    -1.94875
  largest force 80.4 meV/Å
point 7
DAV:  13    -0.114530526035E+04    0.44892E-06   -0.15325E-06  1976   0.998E-03
   1 F= -.11453053E+04 E0= -.11453053E+04  d E =-.555665E-10
  in kB      -0.49781    -0.47866    -0.72373     0.12946     0.03254    -1.85567
  largest force 81.2 meV/Å
point 8
DAV:  12    -0.114531435810E+04   -0.17810E-05   -0.13357E-05  4068   0.152E-02
   1 F= -.11453144E+04 E0= -.11453144E+04  d E =-.483596E-10
  in kB      -0.87311    -0.44413    -0.95393    -0.01177     0.04491    -1.79689
  largest force 69.1 meV/Å
point 9
DAV:  14    -0.114532244089E+04    0.31941E-06   -0.16169E-06  1968   0.819E-03
   1 F= -.11453224E+04 E0= -.11453224E+04  d E =-.562969E-11
  in kB      -0.72584    -0.41864    -0.77027    -0.08930     0.01891    -1.52382
  largest force 70.2 meV/Å
point 10
DAV:  12    -0.114532947223E+04   -0.10569E-05   -0.14127E-05  3324   0.118E-02
   1 F= -.11453295E+04 E0= -.11453295E+04  d E =-.261198E-11
  in kB      -0.66253    -0.72287    -0.71449    -0.08310     0.12032    -1.29434
  largest force 50.9 meV/Å
point 11
DAV:  11    -0.114533322512E+04   -0.69565E-07   -0.64981E-06  2876   0.105E-02
   1 F= -.11453332E+04 E0= -.11453332E+04  d E =-.670514E-12
  in kB      -0.29050    -0.26517    -0.15979    -0.09322     0.10666    -1.28403
  largest force 39.9 meV/Å
point 12
DAV:  12    -0.114533760577E+04   -0.51434E-07   -0.17522E-05  3664   0.136E-02
   1 F= -.11453376E+04 E0= -.11453376E+04  d E =-.288264E-13
  in kB      -0.78962    -0.48154    -0.73591    -0.01693     0.05038    -0.86934
  largest force 52.7 meV/Å
point 13
DAV:   9    -0.114533961040E+04   -0.10501E-05   -0.78645E-06  3104   0.104E-02
   1 F= -.11453396E+04 E0= -.11453396E+04  d E =-.123018E-10
  in kB      -0.45167    -0.31274    -0.55679     0.08357     0.05746    -0.81427
  largest force 28.5 meV/Å
point 14
DAV:  12    -0.114534184588E+04   -0.36253E-06   -0.99402E-07  1872   0.115E-02
   1 F= -.11453418E+04 E0= -.11453418E+04  d E =-.887908E-11
  in kB      -0.49271    -0.46975    -0.60984    -0.03220     0.02537    -0.86759
  largest force 40.6 meV/Å
point 15
DAV:   9    -0.114534397773E+04   -0.55373E-06   -0.16261E-05  3708   0.124E-02
   1 F= -.11453440E+04 E0= -.11453440E+04  d E =-.291588E-12
  in kB      -0.65955    -0.48824    -0.65941    -0.02071    -0.07687    -0.85018
  largest force 35.1 meV/Å
point 16
DAV:  11    -0.114534631442E+04   -0.18693E-05   -0.59726E-06  2844   0.924E-03
   1 F= -.11453463E+04 E0= -.11453463E+04  d E =-.769500E-11
  in kB      -0.58859    -0.41105    -0.57375     0.04342    -0.03844    -0.74870
  largest force 44.0 meV/Å
point 17
DAV:  12    -0.114534945423E+04   -0.90594E-06   -0.15800E-06  2084   0.103E-02
   1 F= -.11453495E+04 E0= -.11453495E+04  d E =-.203386E-11
  in kB      -0.46669    -0.41880    -0.52531     0.16376     0.11873    -0.75369
  largest force 33.4 meV/Å
point 18
DAV:  11    -0.114535140405E+04   -0.15541E-05   -0.12692E-05  3632   0.107E-02
   1 F= -.11453514E+04 E0= -.11453514E+04  d E =-.125624E-10
  in kB      -0.45104    -0.29940    -0.44725     0.23009     0.05895    -0.67458
  largest force 34.8 meV/Å
```

The last point's cell, positions and forces are:

```
  volume of cell :     1630.38
      direct lattice vectors                 reciprocal lattice vectors
    11.873095801 -0.274473373  0.016122124     0.083160557 -0.046569369 -0.009633758
     5.641673190 10.093072522 -0.089615457     0.002303664  0.097458771 -0.037326600
     4.364796291  5.024670892 13.388662997    -0.000084720  0.000708406  0.074451816

 POSITION                                       TOTAL-FORCE (eV/Angst)
 -----------------------------------------------------------------------------------
      7.31678      5.02653     13.02294        -0.015020      0.007811     -0.003763
     13.80673      5.44330     11.26171        -0.001482     -0.003957     -0.000242
     14.36655     11.20457      4.73097        -0.006385      0.005562      0.007563
     10.02037      4.26421     11.09604        -0.000746     -0.002143     -0.004676
     14.63966      4.59247      5.25097        -0.008239      0.002306      0.000323
      6.40853     10.43297      1.21854         0.010932     -0.001737     -0.010203
      6.34112      4.08411      4.60056        -0.003500     -0.007928      0.007759
     11.60255     13.22270     11.20762         0.003707      0.001504      0.002261
      6.67425      7.29085     11.28045         0.005611     -0.001807     -0.003540
     10.57024      6.49226      7.97850         0.022631     -0.008895     -0.024730
     10.01081      7.68961      1.36183        -0.001643     -0.000801      0.002338
      8.87336      3.35984      1.49666         0.003730     -0.000000      0.003575
      4.64533      2.08604      1.48712         0.000729     -0.000157      0.000606
     10.74239      4.40056      4.71073         0.011675      0.001069      0.008680
     19.08951     11.26682     10.99301        -0.005997      0.004105      0.010142
     14.34481      9.34335      0.48577         0.003183      0.004880     -0.001195
     15.00340     10.02454     11.35170        -0.002173      0.000147      0.002318
      5.57528      6.31200      1.31130         0.008081      0.000409     -0.007246
     10.79738      8.85335     11.33641        -0.002961      0.001002     -0.005183
     13.33144      4.89327      1.45187         0.000326     -0.002384      0.002248
      8.32455      7.58156      4.72925        -0.003029     -0.002866     -0.001743
     16.51277      8.07852      4.39507        -0.025930     -0.007497     -0.021918
      4.47663      2.89182      7.73100        -0.008380     -0.001987      0.004973
     12.54371     10.13380      7.99206         0.007667      0.003403      0.006806
     14.30990      6.54535      8.64234        -0.000902      0.002471     -0.005078
     16.50407      9.84920      7.79077        -0.017577      0.007160      0.001462
     12.46889      3.21533      7.99130         0.000400     -0.004841      0.011476
      8.33163      3.43807      7.73910         0.005017      0.007596      0.003081
      8.40587      9.48819      8.00577         0.030071     -0.003928      0.014830
     12.82135      7.69370      5.26577        -0.008234      0.007823      0.009041
      7.01464     11.19842      4.99620         0.009006      0.021468     -0.009340
     10.69910     10.56558      4.69067        -0.012101     -0.022092      0.005645
      6.00513      6.57019      7.50431        -0.012789     -0.015128      0.008595
     12.18897     12.12744      6.20988         0.014748      0.005540     -0.020599
      6.43970      8.86208      6.26481         0.013672     -0.012482      0.009710
     12.37385      5.33684      6.44529        -0.016775      0.019246      0.002334
      8.23539      9.39898     13.13466        -0.000007      0.001049     -0.001582
     12.57247     10.54737     13.11201        -0.003834     -0.003296      0.001982
     16.79772     12.23693     12.74102         0.006518     -0.000629     -0.006711
 -----------------------------------------------------------------------------------
    total drift:                                0.000493     -0.007965     -0.000478
```

The levels, in eV, are:

```
on the mesh  k = 0.0000 0.0000 0.5000  highest filled 2.2547  lowest empty 2.7104
on the mesh  k = 0.5000 0.0000 0.0000  highest filled 2.1168  lowest empty 2.6088
```

The gap is 2.6088 − 2.2547 = 0.3541 eV.

The table follows the longest of each kind of bond that the unstrained crystal has, which are the contacts within 1.2 times an atom's nearest distance and under 1 Å longer than the sum of the covalent radii, or else under 1.1 times that sum, counting only a cation's distances to anions. Together, the steps are:

| strain (%) | stress (GPa) | energy (meV/atom) | volume (Å³/atom) | space group | gap on the mesh (eV) | longest Bi–I (Å) | longest Sb–I (Å) | longest W–I (Å) |
| --- | --- | --- | --- | --- | --- | --- | --- | --- |
| 0.00 | -0.001 | 0.00 | 41.319 | P1 | 0.307 | 3.375 | 3.278 | 3.114 |
| 5.35 | 0.109 | 0.77 | 41.438 | P1 | 0.277 | 3.384 | 3.284 | 3.115 |
| 10.73 | 0.190 | 2.89 | 41.691 | P1 | 0.267 | 3.398 | 3.287 | 3.112 |
| 16.21 | 0.067 | 4.32 | 41.805 | P1 | 0.354 | 3.424 | 3.331 | 3.168 |

In the relaxed steps the other five stresses stay within 0.017 GPa of the unstrained cell's. The first step's rise in stress over its strain is 2.1 GPa, where the elastic tensor, calculated separately, gives 2.0 for a very small one. The work of a step is the mean of stress times volume at its two ends, times its logarithmic strain, summed over the components. Up to step 2 that comes to 2.8 meV per atom, against a rise in energy of 2.9.

The highest stress is 0.19 GPa, at step 2, so the peak lies at a strain between 5.4 and 16.2%. If the curve bends downwards, no step rises by more than the one before it, so the peak is at most 2 × 0.190 − 0.109 = 0.27 GPa. The strength is then 0.19 to 0.27 GPa. At step 3 the bond that has stretched most in proportion, which need not be the longest, is W–I, from 2.69 Å at rest to 2.75.

### All the loads

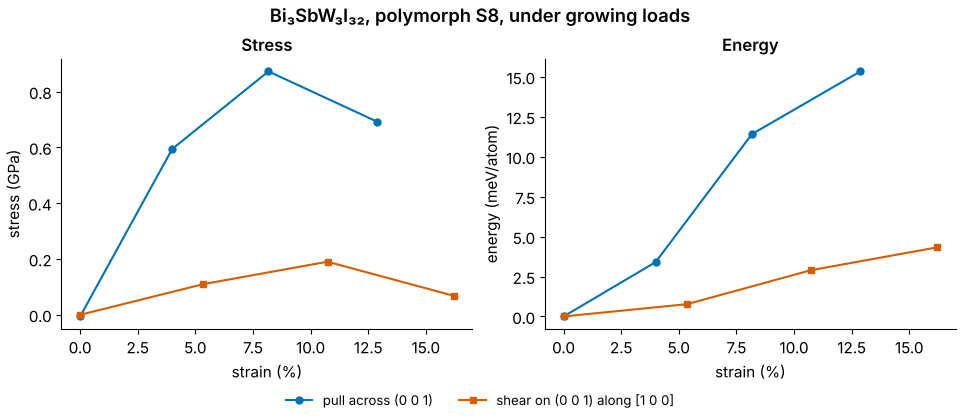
The stress (left) and the energy (right) of polymorph S8 along each load, with the other strains and the atoms relaxed at every step. A curve's peak, which lies near its highest point, is its ideal strength.

In the pull across (0 0 1), step 3 stopped short of the limits, with a force of 31 meV/Å. In the shear on (0 0 1) along [1 0 0], step 3 stopped short of the limits, with a force of 35 meV/Å. These strengths are for a perfect crystal at 0 K, with its symmetry kept, and along these loads alone. The weakest direction may be another, and vibrations and flaws would lower them all. Their ranges come from the steps' size alone, and leave out the k-mesh and the functional's error.
